# The search for the structures of Lu2Cr3I12F3

The nominal charges in Lu2Cr3I12F3 are Lu +3, Cr +3, I -1 and F -1. A search relaxed 41713 starts, in cells of up to 60 atoms, and found 5056 distinct states, numbered from the lowest. These energies come from a learned interatomic potential, not from DFT, and are for static structures at zero pressure. They are in meV per atom above the lowest state. A structure is given by its space group, its conventional cell in Å and degrees, and one atom of each site, with its Wyckoff position and fractional coordinates. Wave vectors and meshes refer to the primitive cell that was calculated, which isn't always the one printed. An atom's neighbours are those within 1.2 times the distance of its nearest, with each distance scaled by the two atoms' covalent radii, and any within the sum of those radii.

## The course of the search

Of the states, 3 lie within 5 meV/atom of the lowest, 40 within 10, 625 within 25, 2473 within 50 and 3408 within 100. After the first search, 3 more lineages each began from starts of their own, and then all were merged. Before the merger the first search ended at +5.6 meV/atom, and the others at +8.3, +6.2 and +2.5. No start reached the lowest state directly: it came from changing or reordering another, so a lower state may well exist. Within 50 meV/atom of it, starts reached 2472 states, 1859 of them only once and 180 twice. By the Chao1 estimate about 9541 more in that range were missed.

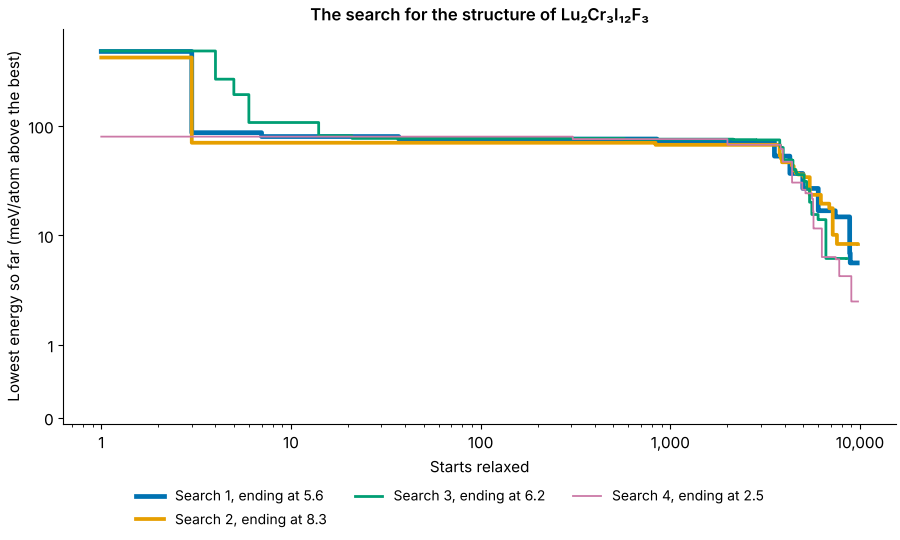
The lowest energy against the number of starts in 4 independent searches, which ended at 5.6, 8.3, 6.2 and 2.5 meV/atom above the lowest state. They were then merged, and 3,960 more starts, not shown, found nothing lower. The energy axis is linear up to 1 meV/atom and logarithmic above.

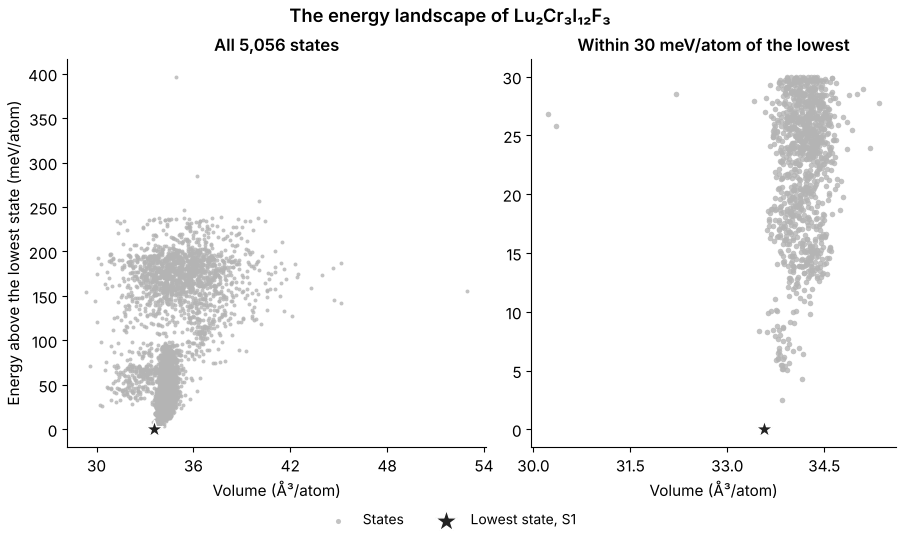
The energy and volume of the 5,056 states that the search relaxed fully, of which 1,048 lie within 30 meV/atom of the lowest. The lowest, S1, has space group C2/m and 33.57 Å³/atom. Only the lower starts were followed to the end, so high states are under-counted.

## The low-lying structures

S1, with 40 atoms in the cell that was calculated:
C2/m; a 29.025, b 11.661, c 7.965, α 90.0, β 95.0, γ 90.0
Lu 8j 0.792 0.337 0.923
Cr 8j 0.601 0.331 0.301
Cr 4h 0.000 0.332 0.500
I 4i 0.800 0.500 0.214
I 8j 0.907 0.327 0.457
I 8j 0.695 0.687 0.369
I 4i 0.600 0.500 0.536
I 4i 0.606 0.500 0.068
I 8j 0.993 0.172 0.744
I 4i 0.500 0.000 0.736
I 8j 0.605 0.826 0.050
F 4i 0.783 0.500 0.803
F 8j 0.720 0.301 0.908
Lu has 6 I/F at 2.12–2.99 Å; Cr has 6 I at 2.69–2.75 Å.
Volume 33.57 Å³/atom. Energy 0.0 meV/atom.
By those neighbours, the Lu polyhedra share edges with one another and form chains; the Cr polyhedra share edges with one another and form chains. All the bonds between cations and anions together form sheets.

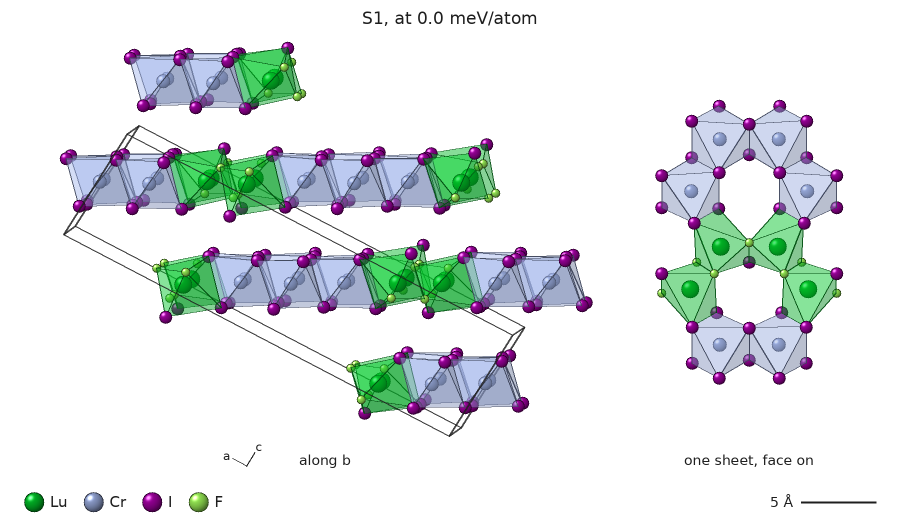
S1, at 0.0 meV/atom, seen along b (left) and as one sheet, face on (right), with its conventional cell outlined. Polyhedra are drawn round Lu and Cr.

S2, with 40 atoms in the cell that was calculated:
P-1; a 10.501, b 11.680, c 12.283, α 80.2, β 75.2, γ 68.9
Lu 2i 0.921 0.627 0.916
Lu 2i 0.919 0.952 0.918
Cr 2i 0.294 0.435 0.298
Cr 2i 0.303 0.773 0.293
Cr 2i 0.504 0.832 0.498
I 2i 0.157 0.725 0.852
I 2i 0.678 0.549 0.931
I 2i 0.330 0.824 0.062
I 2i 0.487 0.137 0.727
I 2i 0.493 0.211 0.280
I 2i 0.895 0.335 0.680
I 2i 0.492 0.544 0.265
I 2i 0.703 0.263 0.481
I 2i 0.697 0.946 0.461
I 2i 0.093 0.993 0.325
I 2i 0.079 0.345 0.330
I 2i 0.711 0.610 0.475
F 2i 0.822 0.814 0.956
F 2i 0.932 0.557 0.085
F 2i 0.936 0.955 0.086
Lu has 6 I/F at 2.12–2.98 Å; Cr has 6 I at 2.70–2.76 Å.
Volume 33.85 Å³/atom. Energy +2.5 meV/atom.
By those neighbours, the Lu polyhedra share edges with one another and form chains; the Cr polyhedra share edges with one another and form chains. All the bonds between cations and anions together form sheets.

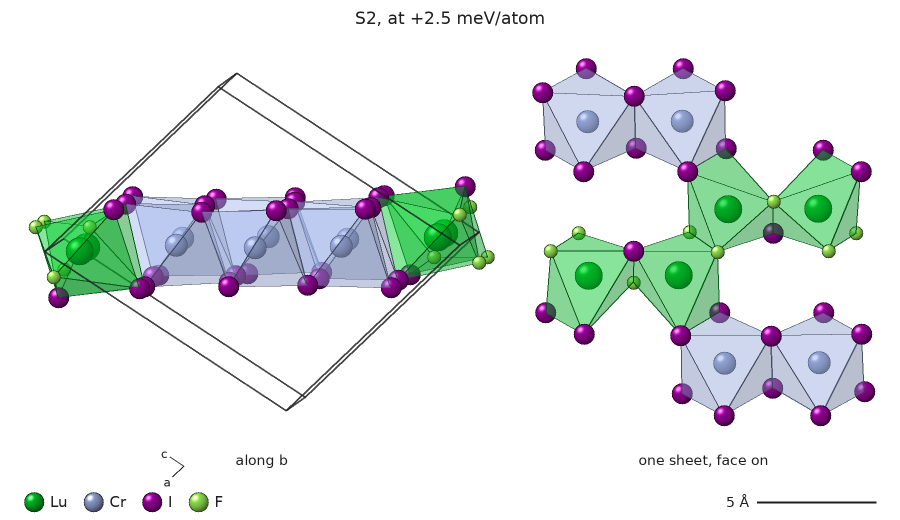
S2, at +2.5 meV/atom, seen along b (left) and as one sheet, face on (right), with its conventional cell outlined. Polyhedra are drawn round Lu and Cr.

S3, with 40 atoms in the cell that was calculated:
P-1; a 10.700, b 11.683, c 12.034, α 71.3, β 74.8, γ 79.2
Lu 2i 0.920 0.629 0.917
Lu 2i 0.916 0.954 0.920
Cr 2i 0.296 0.434 0.296
Cr 2i 0.304 0.772 0.293
Cr 2i 0.503 0.832 0.500
I 2i 0.136 0.782 0.839
I 2i 0.513 0.748 0.735
I 2i 0.318 0.868 0.050
I 2i 0.500 0.096 0.737
I 2i 0.307 0.496 0.054
I 2i 0.482 0.583 0.252
I 2i 0.119 0.625 0.330
I 2i 0.698 0.651 0.466
I 2i 0.689 0.306 0.469
I 2i 0.682 0.985 0.455
I 2i 0.107 0.949 0.337
I 2i 0.096 0.300 0.340
F 2i 0.828 0.791 0.964
F 2i 0.941 0.528 0.094
F 2i 0.946 0.928 0.094
Lu has 6 I/F at 2.12–2.99 Å; Cr has 6 I at 2.70–2.76 Å.
Volume 34.15 Å³/atom. Energy +4.2 meV/atom.
By those neighbours, the Lu polyhedra share edges with one another and form chains; the Cr polyhedra share edges with one another and form chains. All the bonds between cations and anions together form sheets.

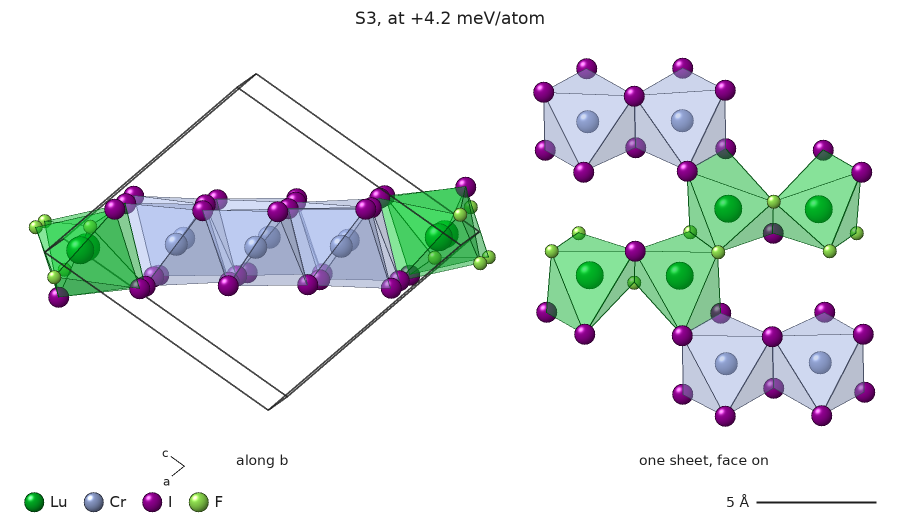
S3, at +4.2 meV/atom, seen along b (left) and as one sheet, face on (right), with its conventional cell outlined. Polyhedra are drawn round Lu and Cr.

S4, with 40 atoms in the cell that was calculated:
P1; a 9.088, b 11.645, c 13.899, α 73.1, β 77.5, γ 78.0
Lu 0.094 0.534 0.083
Lu 0.095 0.862 0.074
Lu 0.931 0.122 0.910
Lu 0.924 0.423 0.907
Cr 0.308 0.919 0.288
Cr 0.307 0.253 0.295
Cr 0.727 0.710 0.686
Cr 0.724 0.050 0.693
Cr 0.515 0.314 0.493
Cr 0.518 0.652 0.486
I 0.444 0.776 0.631
I 0.643 0.843 0.825
I 0.439 0.117 0.643
I 0.016 0.011 0.733
I 0.229 0.368 0.447
I 0.819 0.916 0.555
I 0.424 0.454 0.626
I 0.401 0.806 0.134
I 0.015 0.629 0.732
I 0.805 0.600 0.530
I 0.392 0.124 0.153
I 0.606 0.514 0.352
I 0.234 0.720 0.435
I 0.016 0.325 0.255
I 0.797 0.249 0.545
I 0.594 0.193 0.344
I 0.776 0.578 0.053
I 0.222 0.049 0.430
I 0.595 0.850 0.335
I 0.012 0.970 0.250
I 0.624 0.162 0.850
I 0.228 0.726 0.916
I 0.632 0.509 0.826
I 0.395 0.449 0.147
F 0.107 0.431 0.975
F 0.020 0.287 0.828
F 0.137 0.030 0.963
F 0.035 0.687 0.147
F 0.887 0.957 0.025
F 0.854 0.254 0.997
Lu has 6 I/F at 2.11–3.02 Å; Cr has 6 I at 2.69–2.76 Å.
Volume 33.92 Å³/atom. Energy +5.0 meV/atom.
By those neighbours, the Lu polyhedra share edges with one another and form chains; the Cr polyhedra share edges with one another and form chains. All the bonds between cations and anions together form sheets.

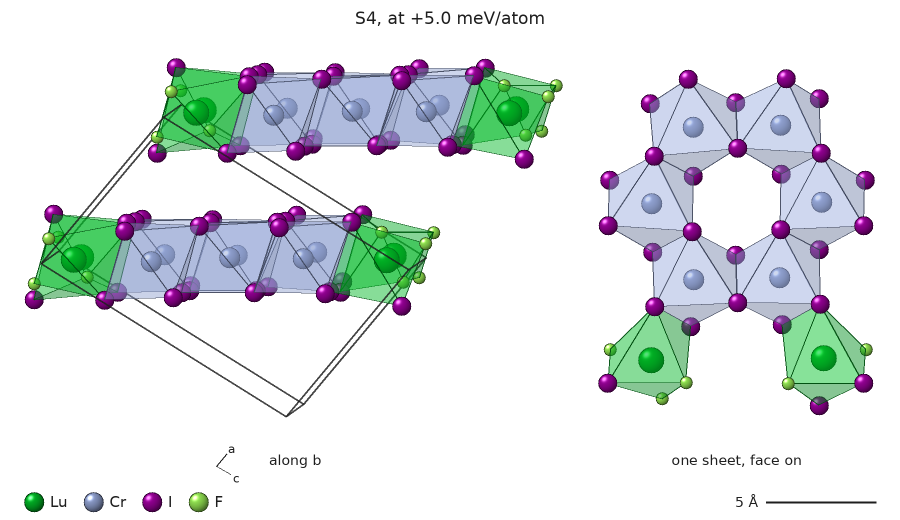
S4, at +5.0 meV/atom, seen along b (left) and as one sheet, face on (right), with its conventional cell outlined. Polyhedra are drawn round Lu and Cr.

S5, with 40 atoms in the cell that was calculated:
P1; a 10.468, b 11.642, c 12.347, α 80.6, β 75.3, γ 68.9
Lu 0.909 0.635 0.912
Lu 0.922 0.956 0.913
Lu 0.079 0.054 0.080
Lu 0.079 0.352 0.090
Cr 0.300 0.426 0.296
Cr 0.297 0.770 0.293
Cr 0.501 0.831 0.497
Cr 0.504 0.165 0.498
Cr 0.703 0.228 0.702
Cr 0.702 0.566 0.700
I 0.154 0.720 0.857
I 0.675 0.545 0.927
I 0.323 0.821 0.065
I 0.495 0.134 0.723
I 0.317 0.442 0.070
I 0.679 0.185 0.931
I 0.514 0.208 0.275
I 0.898 0.338 0.674
I 0.501 0.867 0.275
I 0.491 0.543 0.261
I 0.105 0.655 0.323
I 0.858 0.594 0.158
I 0.502 0.790 0.719
I 0.711 0.261 0.477
I 0.700 0.939 0.459
I 0.306 0.056 0.537
I 0.079 0.989 0.324
I 0.916 0.009 0.670
I 0.097 0.319 0.331
I 0.917 0.658 0.669
I 0.707 0.608 0.476
I 0.507 0.455 0.730
I 0.296 0.387 0.520
I 0.291 0.737 0.518
F 0.814 0.826 0.938
F 0.204 0.173 0.038
F 0.949 0.239 0.116
F 0.927 0.969 0.082
F 0.046 0.449 0.933
F 0.070 0.046 0.911
Lu has 6 I/F at 2.11–3.01 Å; Cr has 6 I at 2.70–2.76 Å.
Volume 33.84 Å³/atom. Energy +5.1 meV/atom.
By those neighbours, the Lu polyhedra share edges with one another and form chains; the Cr polyhedra share edges with one another and form chains. All the bonds between cations and anions together form sheets.

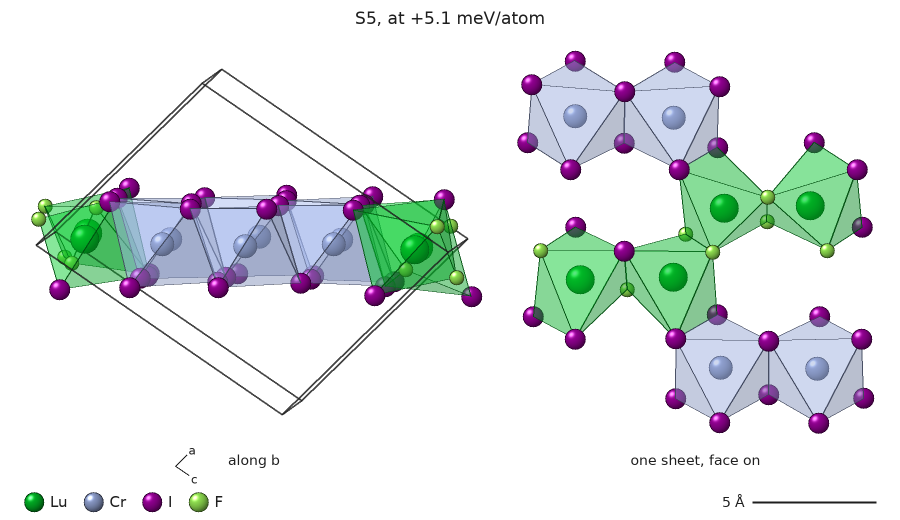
S5, at +5.1 meV/atom, seen along b (left) and as one sheet, face on (right), with its conventional cell outlined. Polyhedra are drawn round Lu and Cr.

S6, with 40 atoms in the cell that was calculated:
P1; a 8.126, b 11.631, c 15.480, α 111.5, β 95.0, γ 90.0
Lu 0.875 0.960 0.606
Lu 0.863 0.635 0.608
Lu 0.708 0.544 0.777
Lu 0.714 0.247 0.783
Cr 0.494 0.171 0.995
Cr 0.498 0.829 0.993
Cr 0.293 0.765 0.194
Cr 0.289 0.431 0.196
Cr 0.087 0.365 0.397
Cr 0.093 0.028 0.395
I 0.584 0.797 0.593
I 0.333 0.865 0.382
I 0.434 0.721 0.803
I 0.325 0.519 0.385
I 0.443 0.092 0.805
I 0.145 0.469 0.588
I 0.248 0.332 0.008
I 0.156 0.107 0.584
I 0.258 0.676 0.005
I 0.268 0.999 0.995
I 0.724 0.001 0.993
I 0.966 0.070 0.807
I 0.054 0.931 0.204
I 0.048 0.277 0.207
I 0.059 0.598 0.192
I 0.523 0.599 0.199
I 0.750 0.671 0.984
I 0.836 0.522 0.401
I 0.730 0.337 0.992
I 0.846 0.872 0.400
I 0.859 0.196 0.399
I 0.322 0.198 0.395
I 0.531 0.266 0.185
I 0.538 0.917 0.183
F 0.988 0.798 0.614
F 0.560 0.383 0.760
F 0.865 0.400 0.787
F 0.885 0.664 0.753
F 0.726 0.120 0.645
F 0.691 0.511 0.632
Lu has 6 I/F at 2.12–3.00 Å; Cr has 6 I at 2.69–2.76 Å.
Volume 33.87 Å³/atom. Energy +5.1 meV/atom.
By those neighbours, the Lu polyhedra share edges with one another and form chains; the Cr polyhedra share edges with one another and form chains. All the bonds between cations and anions together form sheets.

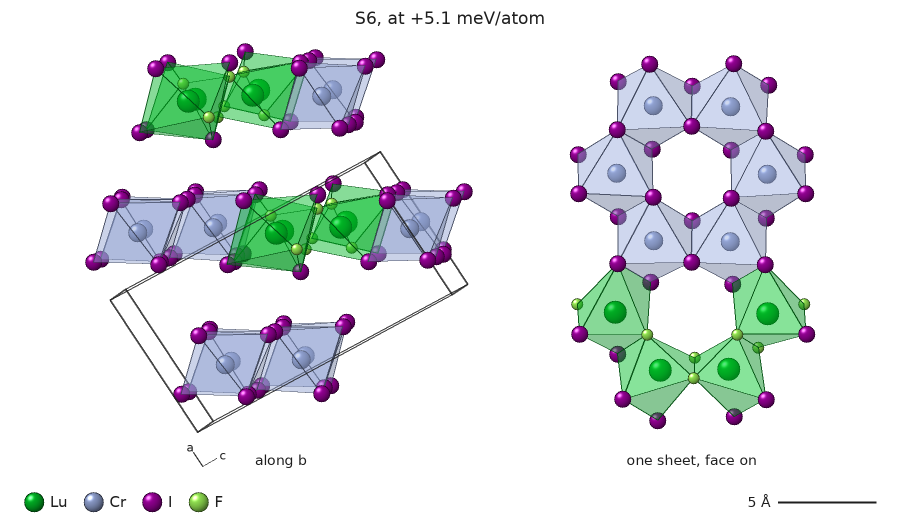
S6, at +5.1 meV/atom, seen along b (left) and as one sheet, face on (right), with its conventional cell outlined. Polyhedra are drawn round Lu and Cr.

S7, with 40 atoms in the cell that was calculated:
P1; a 10.627, b 11.646, c 12.059, α 71.6, β 74.3, γ 79.5
Lu 0.923 0.648 0.909
Lu 0.922 0.945 0.918
Lu 0.087 0.038 0.082
Lu 0.093 0.362 0.086
Cr 0.297 0.432 0.301
Cr 0.300 0.769 0.297
Cr 0.497 0.832 0.503
Cr 0.496 0.167 0.504
Cr 0.701 0.228 0.707
Cr 0.699 0.571 0.707
I 0.496 0.745 0.740
I 0.317 0.856 0.052
I 0.503 0.094 0.739
I 0.310 0.499 0.060
I 0.867 0.219 0.154
I 0.690 0.130 0.949
I 0.488 0.250 0.269
I 0.697 0.511 0.945
I 0.496 0.904 0.266
I 0.483 0.582 0.259
I 0.115 0.619 0.339
I 0.692 0.651 0.470
I 0.692 0.303 0.471
I 0.680 0.984 0.457
I 0.312 0.013 0.553
I 0.101 0.945 0.339
I 0.905 0.055 0.662
I 0.096 0.296 0.342
I 0.888 0.722 0.658
I 0.881 0.384 0.666
I 0.520 0.412 0.754
I 0.301 0.347 0.538
I 0.129 0.460 0.824
I 0.302 0.696 0.534
F 0.043 0.790 0.872
F 0.807 0.794 0.971
F 0.185 0.194 0.051
F 0.961 0.526 0.071
F 0.945 0.922 0.093
F 0.069 0.056 0.906
Lu has 6 I/F at 2.11–3.01 Å; Cr has 6 I at 2.70–2.76 Å.
Volume 33.89 Å³/atom. Energy +5.4 meV/atom.
By those neighbours, the Lu polyhedra share edges with one another and form chains; the Cr polyhedra share edges with one another and form chains. All the bonds between cations and anions together form sheets.

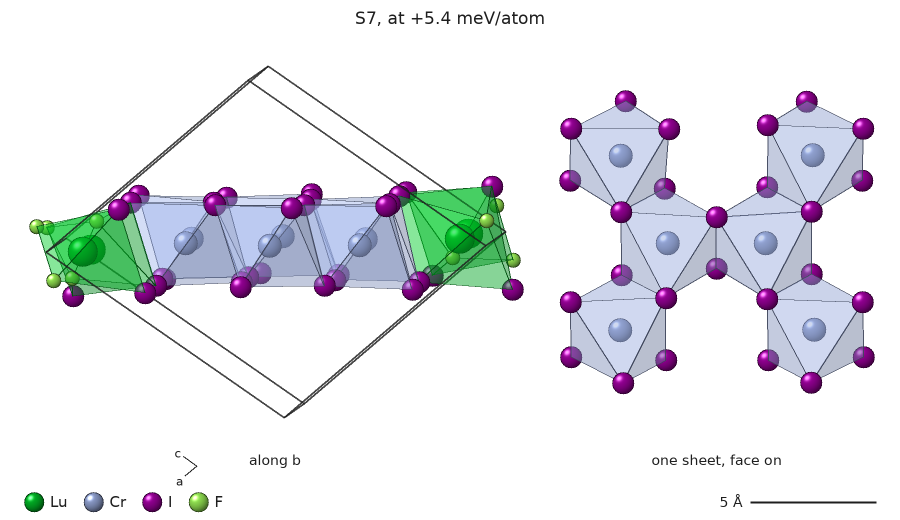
S7, at +5.4 meV/atom, seen along b (left) and as one sheet, face on (right), with its conventional cell outlined. Polyhedra are drawn round Lu and Cr.

S8, with 40 atoms in the cell that was calculated:
Cm; a 28.770, b 11.773, c 8.009, α 90.0, β 94.0, γ 90.0
Lu 4b 0.306 0.338 0.867
Lu 4b 0.389 0.839 0.709
Cr 4b 0.498 0.333 0.512
Cr 4b 0.098 0.333 0.305
Cr 4b 0.199 0.832 0.097
I 2a 0.294 0.500 0.579
I 4b 0.192 0.326 0.338
I 4b 0.404 0.666 0.447
I 2a 0.386 0.000 0.423
I 4b 0.294 0.815 0.153
I 4b 0.004 0.675 0.271
I 2a 0.003 0.000 0.280
I 2a 0.497 0.500 0.747
I 4b 0.105 0.173 0.063
I 2a 0.097 0.500 0.070
I 2a 0.099 0.500 0.538
I 4b 0.492 0.825 0.763
I 4b 0.202 0.675 0.848
I 2a 0.202 0.000 0.865
I 2a 0.199 0.000 0.331
I 4b 0.093 0.823 0.552
F 2a 0.316 0.500 0.984
F 2a 0.386 0.000 0.831
F 4b 0.378 0.291 0.889
F 4b 0.317 0.203 0.695
Lu has 6 I/F at 2.13–2.99 Å; Cr has 6 I at 2.70–2.75 Å.
Volume 33.82 Å³/atom. Energy +5.5 meV/atom.
By those neighbours, the Lu polyhedra share edges with one another and form chains; the Cr polyhedra share edges with one another and form chains. All the bonds between cations and anions together form sheets.

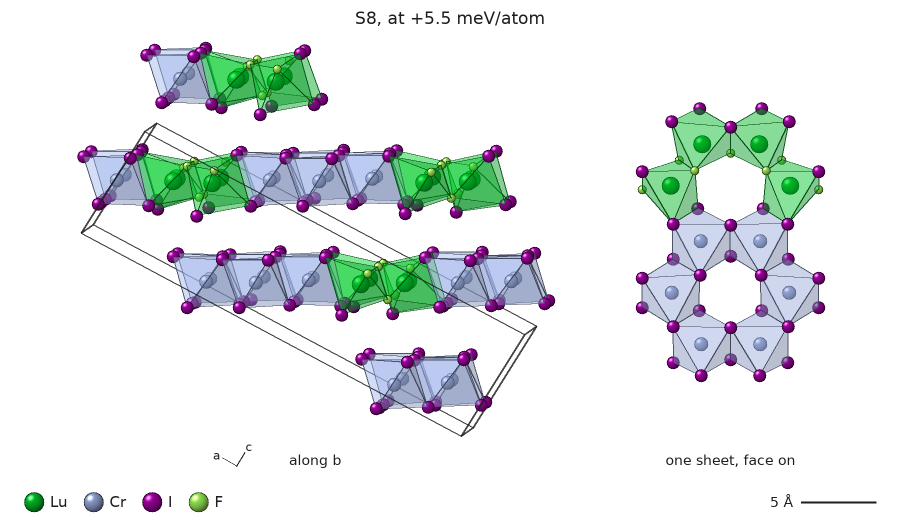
S8, at +5.5 meV/atom, seen along b (left) and as one sheet, face on (right), with its conventional cell outlined. Polyhedra are drawn round Lu and Cr.

S9, with 40 atoms in the cell that was calculated:
P1; a 10.417, b 11.649, c 12.446, α 80.0, β 75.2, γ 68.6
Lu 0.921 0.620 0.913
Lu 0.911 0.950 0.910
Lu 0.082 0.062 0.086
Lu 0.081 0.363 0.082
Cr 0.296 0.435 0.295
Cr 0.304 0.775 0.294
Cr 0.504 0.832 0.500
Cr 0.497 0.170 0.499
Cr 0.698 0.230 0.700
Cr 0.707 0.564 0.701
I 0.156 0.723 0.857
I 0.681 0.537 0.928
I 0.328 0.828 0.067
I 0.484 0.142 0.722
I 0.319 0.452 0.070
I 0.670 0.183 0.927
I 0.504 0.212 0.277
I 0.899 0.334 0.674
I 0.516 0.862 0.277
I 0.495 0.544 0.263
I 0.106 0.666 0.322
I 0.505 0.789 0.721
I 0.862 0.938 0.153
I 0.706 0.265 0.476
I 0.698 0.944 0.470
I 0.302 0.057 0.536
I 0.099 0.001 0.326
I 0.910 0.007 0.670
I 0.077 0.347 0.325
I 0.925 0.651 0.670
I 0.714 0.610 0.478
I 0.505 0.459 0.729
I 0.288 0.392 0.519
I 0.296 0.737 0.518
F 0.814 0.811 0.937
F 0.207 0.179 0.038
F 0.950 0.250 0.114
F 0.924 0.545 0.082
F 0.073 0.436 0.914
F 0.048 0.041 0.931
Lu has 6 I/F at 2.12–3.01 Å; Cr has 6 I at 2.70–2.75 Å.
Volume 33.84 Å³/atom. Energy +5.5 meV/atom.
By those neighbours, the Lu polyhedra share edges with one another and form chains; the Cr polyhedra share edges with one another and form chains. All the bonds between cations and anions together form sheets.

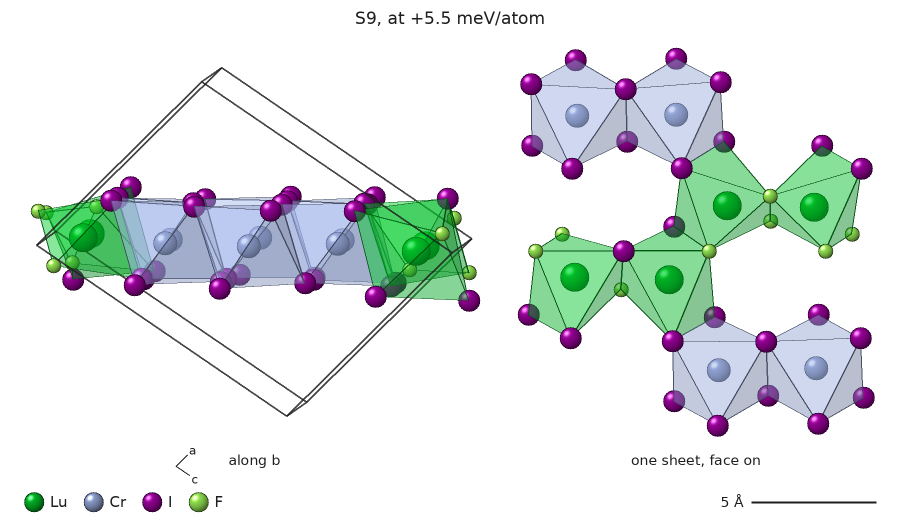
S9, at +5.5 meV/atom, seen along b (left) and as one sheet, face on (right), with its conventional cell outlined. Polyhedra are drawn round Lu and Cr.

S10, with 40 atoms in the cell that was calculated:
P1; a 10.239, b 11.646, c 12.647, α 81.1, β 76.1, γ 68.4
Lu 0.091 0.541 0.071
Lu 0.104 0.837 0.070
Lu 0.927 0.124 0.898
Lu 0.927 0.447 0.907
Cr 0.305 0.913 0.290
Cr 0.303 0.256 0.288
Cr 0.717 0.715 0.691
Cr 0.716 0.053 0.688
Cr 0.508 0.317 0.491
Cr 0.511 0.652 0.492
I 0.445 0.805 0.652
I 0.654 0.881 0.840
I 0.443 0.152 0.651
I 0.231 0.007 0.908
I 0.995 0.973 0.712
I 0.238 0.405 0.452
I 0.791 0.884 0.539
I 0.432 0.484 0.641
I 0.240 0.752 0.455
I 0.998 0.610 0.716
I 0.783 0.564 0.530
I 0.389 0.748 0.134
I 0.588 0.484 0.342
I 0.224 0.087 0.437
I 0.026 0.369 0.261
I 0.780 0.217 0.526
I 0.572 0.162 0.332
I 0.378 0.085 0.141
I 0.577 0.817 0.331
I 0.029 0.989 0.259
I 0.635 0.208 0.852
I 0.815 0.285 0.082
I 0.635 0.559 0.856
I 0.383 0.414 0.122
F 0.127 0.420 0.947
F 0.978 0.284 0.827
F 0.893 0.574 0.026
F 0.016 0.704 0.160
F 0.925 0.966 0.011
F 0.162 0.684 0.973
Lu has 6 I/F at 2.12–3.02 Å; Cr has 6 I at 2.70–2.76 Å.
Volume 33.95 Å³/atom. Energy +5.6 meV/atom.
By those neighbours, the Lu polyhedra share edges with one another and form chains; the Cr polyhedra share edges with one another and form chains. All the bonds between cations and anions together form sheets.

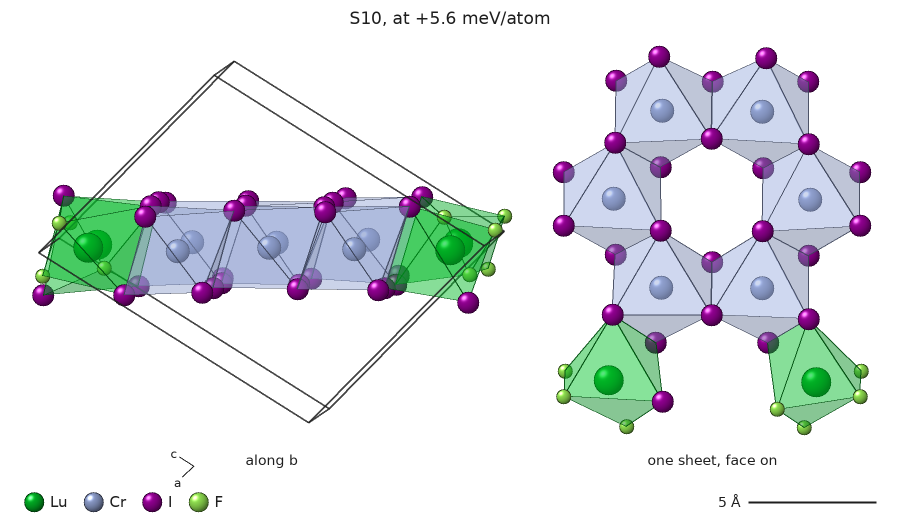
S10, at +5.6 meV/atom, seen along b (left) and as one sheet, face on (right), with its conventional cell outlined. Polyhedra are drawn round Lu and Cr.

S11, with 40 atoms in the cell that was calculated:
P1; a 10.411, b 11.657, c 12.428, α 80.2, β 75.0, γ 68.4
Lu 0.109 0.024 0.127
Lu 0.109 0.353 0.120
Lu 0.279 0.466 0.297
Lu 0.269 0.767 0.295
Cr 0.488 0.837 0.502
Cr 0.493 0.174 0.501
Cr 0.697 0.234 0.703
Cr 0.692 0.570 0.702
Cr 0.890 0.630 0.907
Cr 0.895 0.967 0.907
I 0.348 0.121 0.062
I 0.695 0.194 0.925
I 0.517 0.225 0.276
I 0.678 0.542 0.925
I 0.508 0.857 0.277
I 0.862 0.582 0.137
I 0.700 0.615 0.479
I 0.870 0.943 0.136
I 0.707 0.263 0.480
I 0.687 0.945 0.470
I 0.294 0.067 0.529
I 0.905 0.011 0.683
I 0.900 0.665 0.683
I 0.893 0.345 0.665
I 0.497 0.460 0.732
I 0.276 0.397 0.537
I 0.093 0.403 0.880
I 0.269 0.747 0.537
I 0.113 0.053 0.882
I 0.087 0.738 0.878
I 0.696 0.859 0.937
I 0.482 0.793 0.725
I 0.487 0.139 0.725
I 0.323 0.484 0.053
F 0.012 0.215 0.165
F 0.405 0.581 0.269
F 0.141 0.652 0.323
F 0.110 0.950 0.295
F 0.134 0.384 0.276
F 0.260 0.840 0.127
Lu has 6 I/F at 2.12–3.01 Å; Cr has 6 I at 2.70–2.77 Å.
Volume 33.76 Å³/atom. Energy +5.9 meV/atom.
By those neighbours, the Lu polyhedra share edges with one another and form chains; the Cr polyhedra share edges with one another and form chains. All the bonds between cations and anions together form sheets.

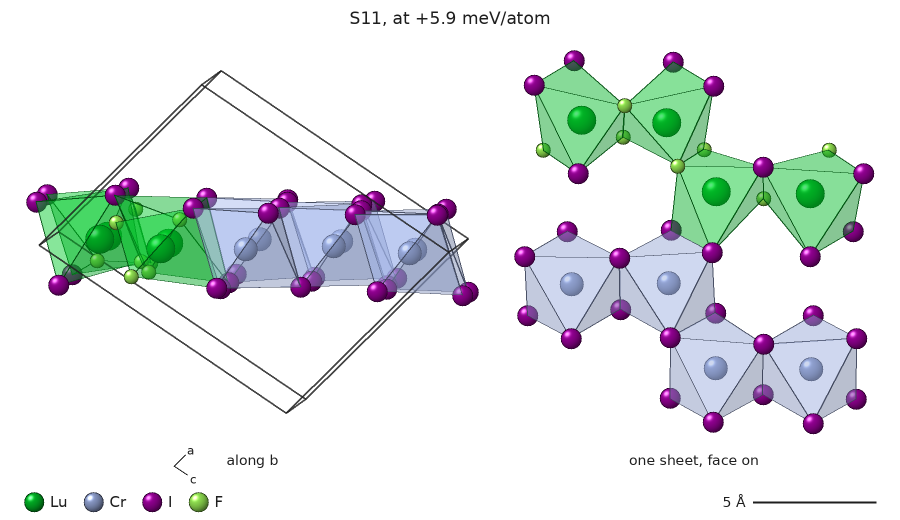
S11, at +5.9 meV/atom, seen along b (left) and as one sheet, face on (right), with its conventional cell outlined. Polyhedra are drawn round Lu and Cr.

S12, with 40 atoms in the cell that was calculated:
P1; a 9.073, b 11.650, c 13.896, α 72.7, β 77.4, γ 78.6
Lu 0.105 0.547 0.077
Lu 0.104 0.848 0.068
Lu 0.941 0.107 0.904
Lu 0.931 0.436 0.903
Cr 0.308 0.917 0.283
Cr 0.306 0.255 0.290
Cr 0.723 0.711 0.682
Cr 0.722 0.048 0.688
Cr 0.514 0.315 0.490
Cr 0.517 0.652 0.483
I 0.439 0.771 0.631
I 0.632 0.843 0.821
I 0.436 0.116 0.641
I 0.018 0.000 0.728
I 0.229 0.367 0.442
I 0.811 0.918 0.548
I 0.424 0.451 0.624
I 0.410 0.807 0.127
I 0.015 0.640 0.726
I 0.804 0.601 0.528
I 0.385 0.126 0.148
I 0.607 0.515 0.349
I 0.235 0.716 0.432
I 0.018 0.332 0.248
I 0.797 0.249 0.541
I 0.590 0.193 0.344
I 0.788 0.596 0.044
I 0.216 0.048 0.423
I 0.593 0.852 0.333
I 0.016 0.956 0.246
I 0.633 0.159 0.843
I 0.802 0.234 0.064
I 0.635 0.509 0.825
I 0.405 0.452 0.140
F 0.119 0.453 0.963
F 0.012 0.284 0.841
F 0.149 0.014 0.952
F 0.038 0.678 0.163
F 0.898 0.938 0.014
F 0.173 0.716 0.982
Lu has 6 I/F at 2.12–3.02 Å; Cr has 6 I at 2.70–2.77 Å.
Volume 33.86 Å³/atom. Energy +5.9 meV/atom.
By those neighbours, the Lu polyhedra share edges with one another and form chains; the Cr polyhedra share edges with one another and form chains. All the bonds between cations and anions together form sheets.

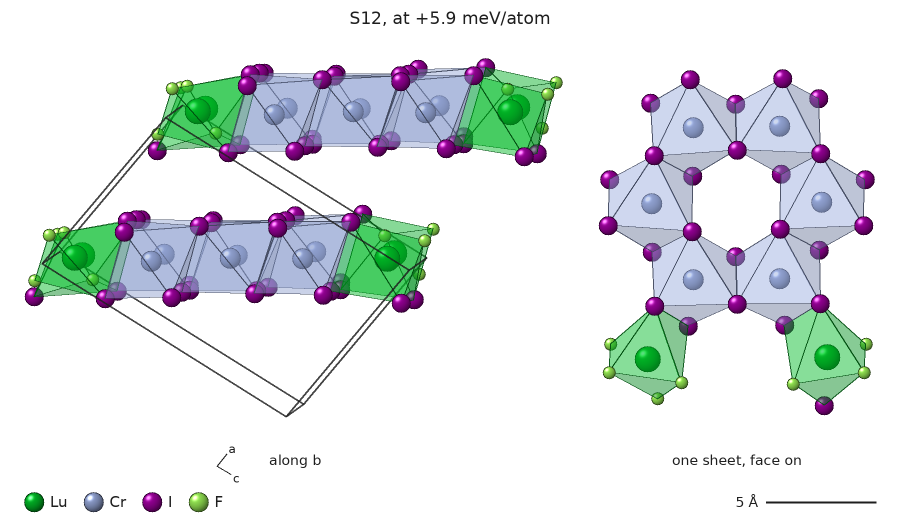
S12, at +5.9 meV/atom, seen along b (left) and as one sheet, face on (right), with its conventional cell outlined. Polyhedra are drawn round Lu and Cr.

S13, with 40 atoms in the cell that was calculated:
P1; a 10.621, b 11.836, c 11.910, α 70.6, β 74.3, γ 79.1
Lu 0.124 0.006 0.125
Lu 0.118 0.372 0.128
Lu 0.291 0.459 0.288
Lu 0.292 0.753 0.288
Cr 0.496 0.832 0.505
Cr 0.496 0.170 0.505
Cr 0.699 0.233 0.711
Cr 0.698 0.566 0.710
Cr 0.901 0.633 0.909
Cr 0.905 0.964 0.907
I 0.319 0.178 0.064
I 0.929 0.190 0.214
I 0.714 0.142 0.949
I 0.512 0.267 0.259
I 0.707 0.495 0.949
I 0.507 0.896 0.260
I 0.890 0.552 0.156
I 0.692 0.654 0.471
I 0.901 0.879 0.152
I 0.685 0.310 0.475
I 0.676 0.984 0.463
I 0.315 0.019 0.542
I 0.896 0.058 0.667
I 0.893 0.704 0.669
I 0.882 0.386 0.660
I 0.516 0.413 0.763
I 0.295 0.344 0.551
I 0.100 0.457 0.868
I 0.300 0.691 0.549
I 0.105 0.098 0.866
I 0.086 0.782 0.860
I 0.718 0.818 0.946
I 0.501 0.744 0.746
I 0.505 0.095 0.746
F 0.411 0.603 0.237
F 0.169 0.614 0.325
F 0.139 0.896 0.303
F 0.138 0.355 0.305
F 0.272 0.860 0.109
F 0.265 0.481 0.110
Lu has 6 I/F at 2.12–2.98 Å; Cr has 6 I at 2.69–2.75 Å.
Volume 33.78 Å³/atom. Energy +6.0 meV/atom.
By those neighbours, the Lu polyhedra share edges with one another and form chains; the Cr polyhedra share edges with one another and form chains. All the bonds between cations and anions together form sheets.

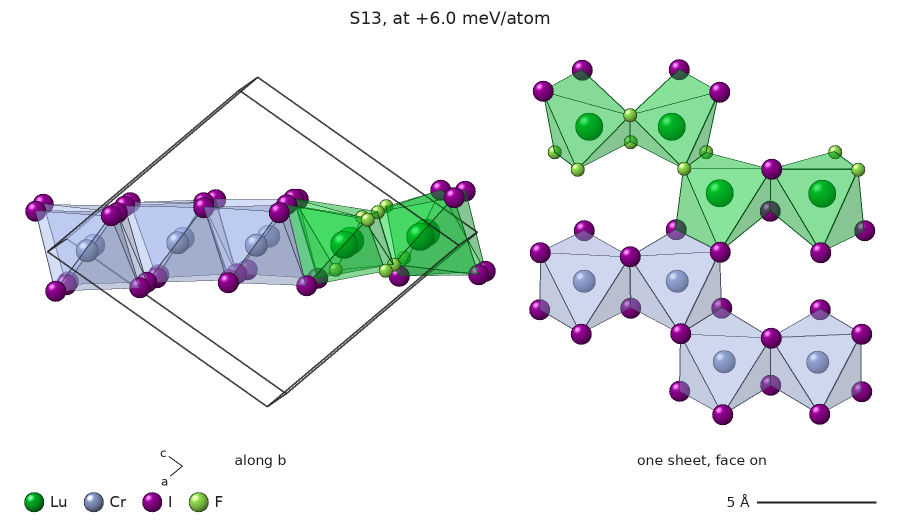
S13, at +6.0 meV/atom, seen along b (left) and as one sheet, face on (right), with its conventional cell outlined. Polyhedra are drawn round Lu and Cr.

S14, with 40 atoms in the cell that was calculated:
P1; a 10.450, b 11.648, c 12.348, α 80.4, β 75.1, γ 69.0
Lu 0.112 0.033 0.118
Lu 0.112 0.359 0.128
Lu 0.270 0.458 0.294
Lu 0.282 0.751 0.297
Cr 0.492 0.836 0.502
Cr 0.491 0.177 0.500
Cr 0.695 0.238 0.702
Cr 0.696 0.571 0.704
Cr 0.895 0.634 0.909
Cr 0.895 0.974 0.905
I 0.348 0.131 0.062
I 0.693 0.197 0.925
I 0.514 0.225 0.273
I 0.692 0.535 0.927
I 0.512 0.853 0.277
I 0.869 0.589 0.140
I 0.702 0.616 0.480
I 0.871 0.952 0.134
I 0.700 0.270 0.479
I 0.687 0.949 0.469
I 0.297 0.064 0.528
I 0.901 0.015 0.680
I 0.904 0.666 0.683
I 0.893 0.347 0.663
I 0.497 0.462 0.741
I 0.274 0.395 0.537
I 0.109 0.415 0.883
I 0.275 0.742 0.538
I 0.101 0.076 0.875
I 0.089 0.746 0.878
I 0.700 0.861 0.938
I 0.488 0.794 0.726
I 0.328 0.788 0.051
I 0.486 0.142 0.725
F 0.015 0.218 0.164
F 0.406 0.564 0.270
F 0.144 0.646 0.322
F 0.135 0.933 0.275
F 0.116 0.372 0.296
F 0.258 0.450 0.126
Lu has 6 I/F at 2.12–3.02 Å; Cr has 6 I at 2.70–2.77 Å.
Volume 33.79 Å³/atom. Energy +6.0 meV/atom.
By those neighbours, the Lu polyhedra share edges with one another and form chains; the Cr polyhedra share edges with one another and form chains. All the bonds between cations and anions together form sheets.

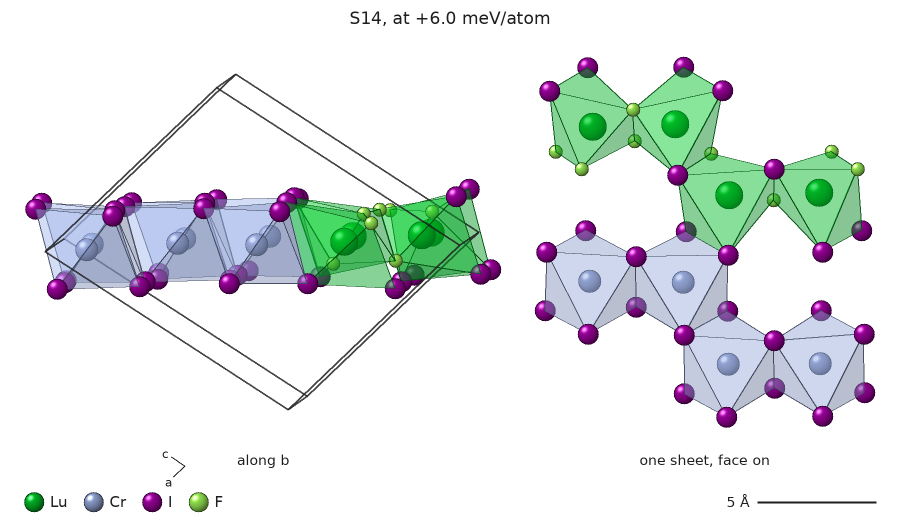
S14, at +6.0 meV/atom, seen along b (left) and as one sheet, face on (right), with its conventional cell outlined. Polyhedra are drawn round Lu and Cr.

S15, with 40 atoms in the cell that was calculated:
Cm; a 21.067, b 11.834, c 11.157, α 90.0, β 103.0, γ 90.0
Lu 4b 0.489 0.182 0.016
Lu 4b 0.404 0.353 0.178
Cr 4b 0.099 0.834 0.800
Cr 4b 0.303 0.169 0.398
Cr 4b 0.202 0.334 0.601
I 2a 0.008 0.000 0.747
I 2a 0.082 0.500 0.115
I 4b 0.002 0.677 0.757
I 4b 0.100 0.836 0.046
I 4b 0.105 0.823 0.559
I 2a 0.394 0.000 0.441
I 4b 0.298 0.177 0.640
I 4b 0.298 0.182 0.151
I 4b 0.400 0.328 0.441
I 2a 0.111 0.500 0.547
I 2a 0.191 0.000 0.843
I 4b 0.195 0.325 0.841
I 4b 0.207 0.325 0.362
I 2a 0.390 0.000 0.945
I 2a 0.213 0.000 0.353
I 2a 0.292 0.500 0.656
F 4b 0.480 0.230 0.195
F 2a 0.345 0.500 0.125
F 4b 0.415 0.309 0.998
F 2a 0.465 0.500 0.216
Lu has 6 I/F at 2.12–2.98 Å; Cr has 6 I at 2.70–2.74 Å.
Volume 33.87 Å³/atom. Energy +6.2 meV/atom.
By those neighbours, the Lu polyhedra share edges with one another and form chains; the Cr polyhedra share edges with one another and form chains. All the bonds between cations and anions together form sheets.

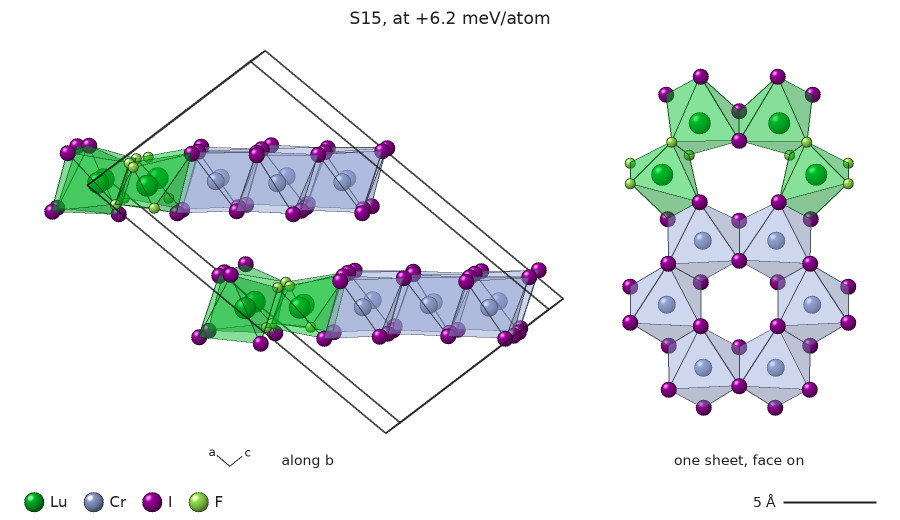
S15, at +6.2 meV/atom, seen along b (left) and as one sheet, face on (right), with its conventional cell outlined. Polyhedra are drawn round Lu and Cr.

S16, with 40 atoms in the cell that was calculated:
P1; a 10.642, b 11.653, c 12.031, α 71.2, β 74.2, γ 79.8
Lu 0.114 0.034 0.117
Lu 0.108 0.358 0.130
Lu 0.274 0.452 0.293
Lu 0.285 0.748 0.294
Cr 0.496 0.834 0.499
Cr 0.495 0.174 0.499
Cr 0.699 0.236 0.701
Cr 0.698 0.571 0.701
Cr 0.895 0.633 0.908
Cr 0.898 0.972 0.904
I 0.330 0.189 0.048
I 0.705 0.151 0.937
I 0.505 0.269 0.257
I 0.699 0.498 0.939
I 0.501 0.897 0.261
I 0.880 0.543 0.153
I 0.694 0.658 0.464
I 0.890 0.902 0.147
I 0.692 0.310 0.465
I 0.677 0.990 0.453
I 0.313 0.019 0.541
I 0.894 0.057 0.666
I 0.893 0.708 0.669
I 0.883 0.391 0.651
I 0.515 0.418 0.747
I 0.291 0.345 0.549
I 0.093 0.457 0.871
I 0.295 0.692 0.549
I 0.088 0.119 0.863
I 0.078 0.787 0.862
I 0.714 0.819 0.948
I 0.503 0.749 0.736
I 0.316 0.843 0.031
I 0.504 0.097 0.735
F 0.022 0.191 0.173
F 0.401 0.589 0.258
F 0.157 0.612 0.329
F 0.145 0.906 0.281
F 0.125 0.340 0.307
F 0.249 0.475 0.118
Lu has 6 I/F at 2.12–3.03 Å; Cr has 6 I at 2.70–2.77 Å.
Volume 33.81 Å³/atom. Energy +6.3 meV/atom.
By those neighbours, the Lu polyhedra share edges with one another and form chains; the Cr polyhedra share edges with one another and form chains. All the bonds between cations and anions together form sheets.

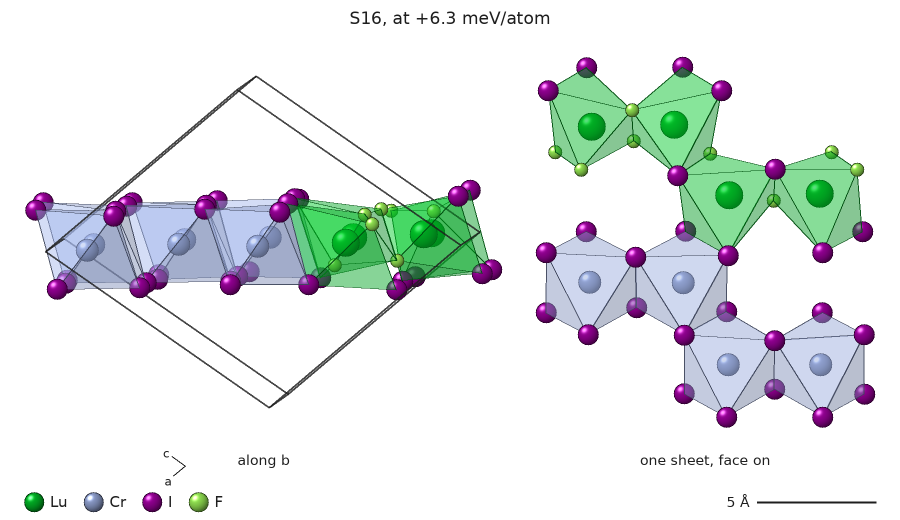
S16, at +6.3 meV/atom, seen along b (left) and as one sheet, face on (right), with its conventional cell outlined. Polyhedra are drawn round Lu and Cr.

S17, with 40 atoms in the cell that was calculated:
P1; a 11.369, b 11.641, c 12.076, α 118.7, β 101.1, γ 90.5
Lu 0.993 0.348 0.031
Lu 0.823 0.250 0.188
Lu 0.815 0.950 0.189
Lu 0.994 0.668 0.020
Cr 0.201 0.074 0.810
Cr 0.608 0.534 0.402
Cr 0.202 0.735 0.805
Cr 0.403 0.471 0.604
Cr 0.403 0.138 0.608
Cr 0.609 0.880 0.409
I 0.245 0.993 0.989
I 0.248 0.328 0.006
I 0.958 0.080 0.807
I 0.438 0.075 0.800
I 0.565 0.620 0.227
I 0.371 0.532 0.411
I 0.849 0.523 0.408
I 0.565 0.280 0.202
I 0.449 0.396 0.787
I 0.154 0.816 0.627
I 0.961 0.719 0.800
I 0.438 0.728 0.793
I 0.166 0.481 0.610
I 0.639 0.470 0.593
I 0.069 0.625 0.245
I 0.562 0.953 0.223
I 0.731 0.667 0.988
I 0.248 0.674 0.001
I 0.656 0.794 0.585
I 0.352 0.213 0.424
I 0.166 0.135 0.616
I 0.641 0.132 0.606
I 0.371 0.883 0.417
I 0.849 0.899 0.411
F 0.958 0.460 0.934
F 0.814 0.310 0.044
F 0.876 0.155 0.303
F 0.002 0.282 0.171
F 0.779 0.040 0.069
F 0.979 0.871 0.149
Lu has 6 I/F at 2.12–3.01 Å; Cr has 6 I at 2.70–2.75 Å.
Volume 34.17 Å³/atom. Energy +6.4 meV/atom.
By those neighbours, the Lu polyhedra share edges with one another and form chains; the Cr polyhedra share edges with one another and form chains. All the bonds between cations and anions together form sheets.

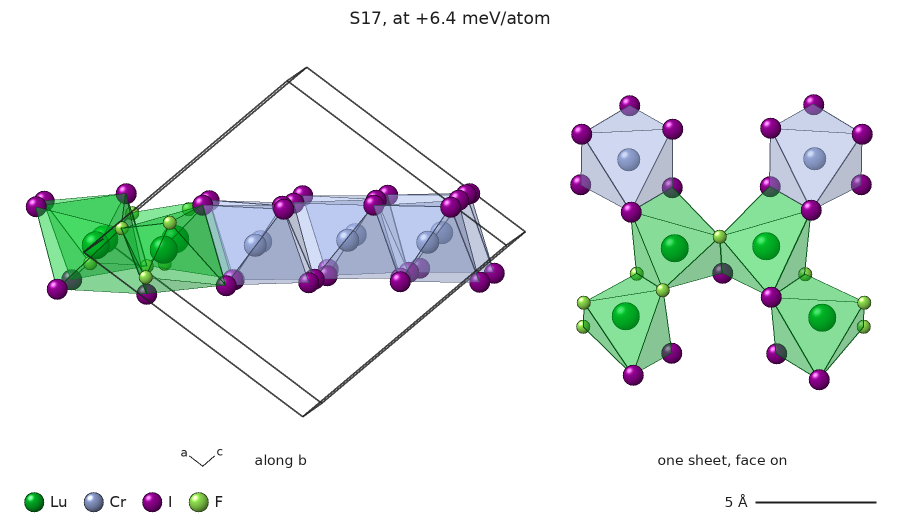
S17, at +6.4 meV/atom, seen along b (left) and as one sheet, face on (right), with its conventional cell outlined. Polyhedra are drawn round Lu and Cr.

S18, with 40 atoms in the cell that was calculated:
P1; a 10.366, b 11.833, c 12.326, α 80.8, β 75.7, γ 67.7
Lu 0.917 0.649 0.918
Lu 0.917 0.943 0.917
Lu 0.082 0.031 0.084
Lu 0.085 0.395 0.082
Cr 0.303 0.438 0.298
Cr 0.304 0.769 0.298
Cr 0.508 0.835 0.497
Cr 0.510 0.168 0.494
Cr 0.713 0.231 0.701
Cr 0.712 0.569 0.702
I 0.687 0.552 0.929
I 0.324 0.800 0.070
I 0.505 0.140 0.716
I 0.325 0.472 0.070
I 0.296 0.151 0.022
I 0.867 0.278 0.131
I 0.684 0.187 0.929
I 0.507 0.213 0.272
I 0.909 0.339 0.677
I 0.514 0.861 0.273
I 0.504 0.541 0.273
I 0.105 0.665 0.331
I 0.501 0.793 0.721
I 0.721 0.260 0.475
I 0.708 0.941 0.458
I 0.310 0.063 0.532
I 0.090 0.991 0.326
I 0.928 0.007 0.672
I 0.086 0.352 0.326
I 0.926 0.661 0.673
I 0.719 0.611 0.477
I 0.515 0.461 0.730
I 0.299 0.391 0.522
I 0.299 0.743 0.522
F 0.050 0.756 0.891
F 0.787 0.833 0.957
F 0.927 0.575 0.087
F 0.926 0.954 0.087
F 0.080 0.471 0.915
F 0.078 0.015 0.916
Lu has 6 I/F at 2.12–2.98 Å; Cr has 6 I at 2.69–2.75 Å.
Volume 33.79 Å³/atom. Energy +6.5 meV/atom.
By those neighbours, the Lu polyhedra share edges with one another and form chains; the Cr polyhedra share edges with one another and form chains. All the bonds between cations and anions together form sheets.

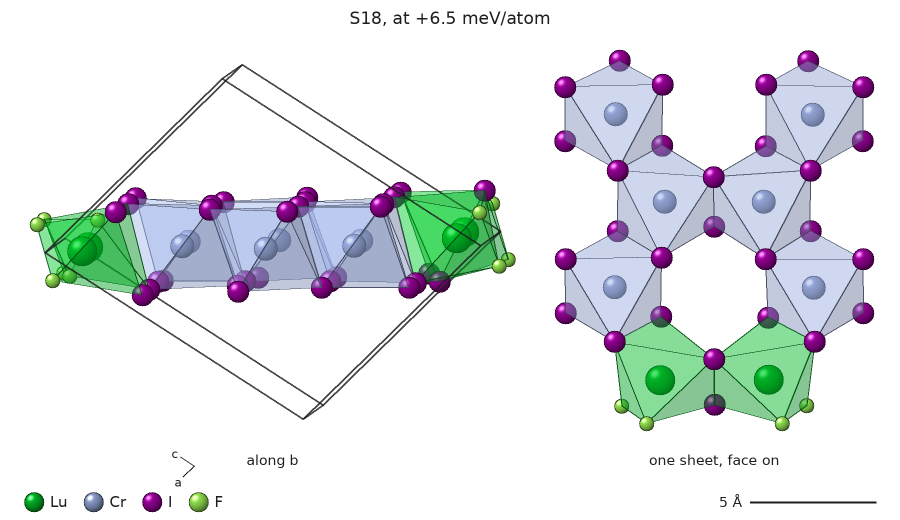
S18, at +6.5 meV/atom, seen along b (left) and as one sheet, face on (right), with its conventional cell outlined. Polyhedra are drawn round Lu and Cr.

S19, with 40 atoms in the cell that was calculated:
Cm; a 21.000, b 11.789, c 11.247, α 90.0, β 102.3, γ 90.0
Lu 4b 0.494 0.162 0.020
Lu 4b 0.412 0.339 0.181
Cr 4b 0.102 0.833 0.804
Cr 4b 0.307 0.168 0.400
Cr 4b 0.204 0.333 0.599
I 2a 0.011 0.000 0.762
I 4b 0.006 0.674 0.761
I 4b 0.105 0.821 0.050
I 4b 0.108 0.826 0.564
I 2a 0.302 0.500 0.103
I 2a 0.398 0.000 0.451
I 4b 0.301 0.178 0.639
I 4b 0.307 0.167 0.159
I 4b 0.406 0.326 0.442
I 2a 0.113 0.500 0.548
I 2a 0.192 0.000 0.849
I 4b 0.198 0.324 0.837
I 4b 0.211 0.325 0.362
I 2a 0.386 0.000 0.928
I 2a 0.216 0.000 0.360
I 2a 0.294 0.500 0.652
F 2a 0.038 0.500 0.070
F 4b 0.485 0.210 0.198
F 4b 0.424 0.296 0.005
F 2a 0.460 0.500 0.204
Lu has 6 I/F at 2.12–2.98 Å; Cr has 6 I at 2.70–2.76 Å.
Volume 34.01 Å³/atom. Energy +6.6 meV/atom.
By those neighbours, the Lu polyhedra share edges with one another and form chains; the Cr polyhedra share edges with one another and form chains. All the bonds between cations and anions together form sheets.

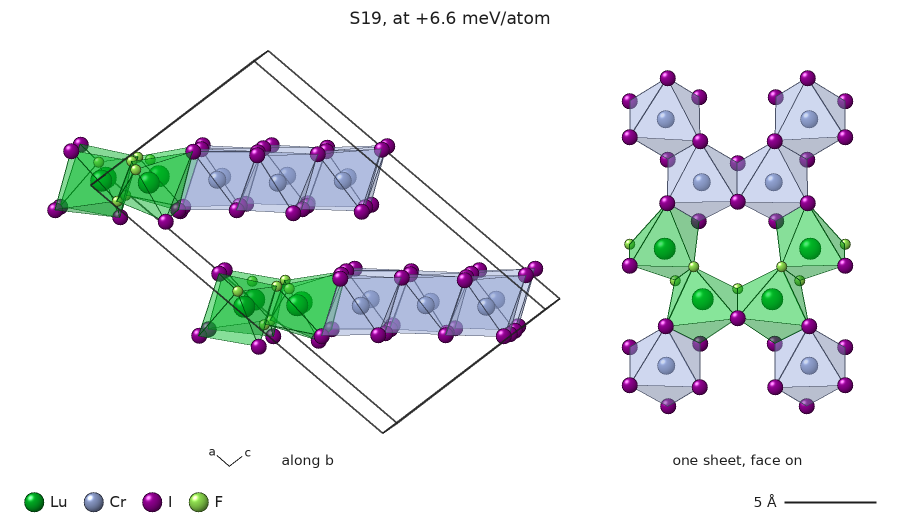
S19, at +6.6 meV/atom, seen along b (left) and as one sheet, face on (right), with its conventional cell outlined. Polyhedra are drawn round Lu and Cr.

S20, with 40 atoms in the cell that was calculated:
C2/m; a 21.059, b 11.898, c 11.008, α 90.0, β 101.4, γ 90.0
Lu 8j 0.707 0.659 0.076
Cr 8j 0.606 0.835 0.300
Cr 4h 0.000 0.833 0.500
I 4i 0.696 0.000 0.350
I 4i 0.599 0.500 0.993
I 8j 0.701 0.674 0.342
I 8j 0.606 0.836 0.051
I 8j 0.597 0.822 0.543
I 4i 0.589 0.500 0.556
I 4i 0.515 0.000 0.260
I 8j 0.511 0.322 0.260
F 8j 0.719 0.715 0.899
F 4i 0.755 0.500 0.097
Lu has 6 I/F at 2.12–2.97 Å; Cr has 6 I at 2.70–2.75 Å.
Volume 33.80 Å³/atom. Energy +6.7 meV/atom.
By those neighbours, the Lu polyhedra share edges with one another and form chains; the Cr polyhedra share edges with one another and form chains. All the bonds between cations and anions together form sheets.

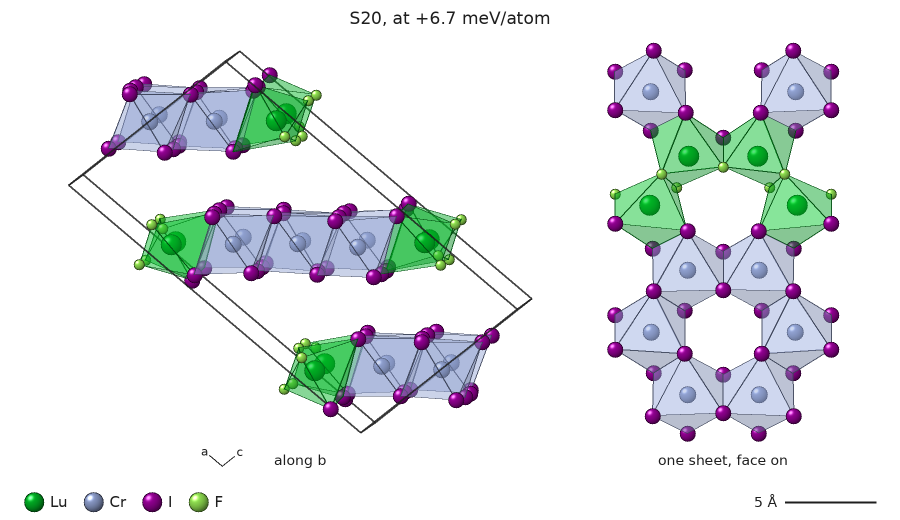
S20, at +6.7 meV/atom, seen along b (left) and as one sheet, face on (right), with its conventional cell outlined. Polyhedra are drawn round Lu and Cr.

S21, with 40 atoms in the cell that was calculated:
P1; a 10.312, b 11.654, c 12.587, α 80.6, β 75.6, γ 68.3
Lu 0.108 0.545 0.076
Lu 0.104 0.846 0.066
Lu 0.941 0.106 0.904
Lu 0.932 0.437 0.902
Cr 0.309 0.915 0.285
Cr 0.312 0.253 0.286
Cr 0.720 0.711 0.685
Cr 0.722 0.049 0.687
Cr 0.515 0.314 0.489
Cr 0.514 0.651 0.486
I 0.448 0.802 0.649
I 0.645 0.878 0.836
I 0.450 0.150 0.653
I 0.002 0.962 0.714
I 0.246 0.401 0.451
I 0.796 0.883 0.535
I 0.436 0.482 0.639
I 0.246 0.749 0.447
I 0.998 0.604 0.711
I 0.786 0.565 0.519
I 0.392 0.762 0.118
I 0.594 0.482 0.337
I 0.230 0.084 0.435
I 0.039 0.365 0.259
I 0.785 0.215 0.525
I 0.579 0.158 0.331
I 0.808 0.636 0.061
I 0.383 0.088 0.134
I 0.577 0.819 0.326
I 0.034 0.995 0.258
I 0.650 0.198 0.853
I 0.822 0.278 0.081
I 0.646 0.543 0.842
I 0.397 0.413 0.121
F 0.114 0.434 0.953
F 0.005 0.263 0.833
F 0.140 0.989 0.942
F 0.049 0.699 0.170
F 0.907 0.960 0.023
F 0.165 0.691 0.971
Lu has 6 I/F at 2.12–3.01 Å; Cr has 6 I at 2.70–2.77 Å.
Volume 33.93 Å³/atom. Energy +6.9 meV/atom.

S22, with 40 atoms in the cell that was calculated:
P1; a 11.345, b 11.651, c 12.056, α 118.5, β 101.3, γ 90.1
Lu 0.979 0.341 0.018
Lu 0.809 0.242 0.175
Lu 0.807 0.949 0.184
Lu 0.987 0.668 0.017
Cr 0.196 0.066 0.799
Cr 0.604 0.526 0.393
Cr 0.197 0.724 0.795
Cr 0.403 0.465 0.597
Cr 0.401 0.131 0.599
Cr 0.602 0.867 0.396
I 0.244 0.983 0.976
I 0.236 0.318 0.995
I 0.952 0.073 0.796
I 0.435 0.067 0.791
I 0.559 0.608 0.214
I 0.367 0.528 0.405
I 0.844 0.515 0.396
I 0.553 0.272 0.194
I 0.452 0.388 0.780
I 0.150 0.808 0.618
I 0.954 0.710 0.791
I 0.436 0.719 0.787
I 0.164 0.473 0.599
I 0.639 0.466 0.588
I 0.066 0.611 0.235
I 0.552 0.926 0.197
I 0.070 0.952 0.209
I 0.240 0.652 0.981
I 0.651 0.785 0.574
I 0.355 0.208 0.417
I 0.163 0.130 0.608
I 0.637 0.119 0.590
I 0.366 0.876 0.408
I 0.842 0.885 0.399
F 0.932 0.463 0.931
F 0.800 0.303 0.030
F 0.844 0.157 0.299
F 0.988 0.273 0.156
F 0.772 0.032 0.058
F 0.822 0.748 0.048
Lu has 6 I/F at 2.12–3.00 Å; Cr has 6 I at 2.70–2.76 Å.
Volume 34.12 Å³/atom. Energy +6.9 meV/atom.

S23, with 40 atoms in the cell that was calculated:
P1; a 10.650, b 11.643, c 12.078, α 70.9, β 73.9, γ 79.2
Lu 0.913 0.621 0.925
Lu 0.907 0.953 0.918
Lu 0.082 0.062 0.094
Lu 0.072 0.362 0.092
Cr 0.295 0.434 0.294
Cr 0.298 0.772 0.296
Cr 0.502 0.832 0.498
Cr 0.497 0.169 0.495
Cr 0.692 0.228 0.702
Cr 0.700 0.564 0.702
I 0.130 0.778 0.844
I 0.511 0.748 0.734
I 0.307 0.871 0.056
I 0.496 0.096 0.732
I 0.298 0.498 0.055
I 0.676 0.134 0.947
I 0.491 0.255 0.259
I 0.691 0.490 0.945
I 0.496 0.905 0.262
I 0.479 0.587 0.247
I 0.114 0.622 0.336
I 0.699 0.653 0.463
I 0.691 0.306 0.463
I 0.684 0.988 0.446
I 0.315 0.014 0.543
I 0.094 0.946 0.348
I 0.881 0.043 0.663
I 0.092 0.295 0.347
I 0.903 0.695 0.665
I 0.877 0.378 0.657
I 0.512 0.416 0.744
I 0.303 0.350 0.530
I 0.308 0.693 0.532
I 0.103 0.137 0.833
F 0.820 0.786 0.970
F 0.198 0.206 0.056
F 0.954 0.217 0.131
F 0.923 0.514 0.103
F 0.942 0.957 0.081
F 0.055 0.466 0.915
Lu has 6 I/F at 2.12–3.01 Å; Cr has 6 I at 2.69–2.77 Å.
Volume 33.80 Å³/atom. Energy +6.9 meV/atom.

S24, with 40 atoms in the cell that was calculated:
P1; a 10.420, b 11.785, c 12.342, α 81.5, β 76.6, γ 67.4
Lu 0.917 0.643 0.925
Lu 0.918 0.966 0.922
Lu 0.079 0.062 0.088
Lu 0.082 0.383 0.086
Cr 0.291 0.450 0.304
Cr 0.290 0.784 0.305
Cr 0.500 0.849 0.504
Cr 0.501 0.182 0.501
Cr 0.705 0.246 0.706
Cr 0.703 0.582 0.708
I 0.156 0.733 0.856
I 0.679 0.562 0.937
I 0.308 0.814 0.081
I 0.498 0.156 0.723
I 0.310 0.478 0.080
I 0.321 0.147 0.033
I 0.685 0.208 0.935
I 0.502 0.225 0.279
I 0.902 0.351 0.681
I 0.501 0.873 0.281
I 0.489 0.554 0.279
I 0.093 0.679 0.337
I 0.500 0.810 0.726
I 0.709 0.274 0.482
I 0.699 0.953 0.465
I 0.302 0.078 0.538
I 0.075 0.011 0.332
I 0.916 0.021 0.679
I 0.076 0.360 0.330
I 0.915 0.670 0.682
I 0.708 0.623 0.484
I 0.507 0.476 0.735
I 0.289 0.406 0.527
I 0.289 0.760 0.527
F 0.819 0.832 0.963
F 0.975 0.257 0.101
F 0.924 0.565 0.092
F 0.922 0.986 0.091
F 0.068 0.457 0.921
F 0.070 0.048 0.921
Lu has 6 I/F at 2.12–2.98 Å; Cr has 6 I at 2.70–2.76 Å.
Volume 33.95 Å³/atom. Energy +7.3 meV/atom.

S25, with 40 atoms in the cell that was calculated:
P1; a 10.605, b 11.747, c 11.962, α 71.0, β 75.1, γ 79.5
Lu 0.123 0.034 0.113
Lu 0.125 0.355 0.121
Lu 0.289 0.456 0.282
Lu 0.299 0.748 0.286
Cr 0.496 0.833 0.502
Cr 0.491 0.172 0.500
Cr 0.695 0.236 0.705
Cr 0.699 0.568 0.706
Cr 0.909 0.634 0.904
Cr 0.904 0.970 0.903
I 0.908 0.199 0.205
I 0.705 0.143 0.943
I 0.503 0.258 0.255
I 0.715 0.495 0.943
I 0.507 0.901 0.260
I 0.911 0.555 0.146
I 0.691 0.656 0.469
I 0.909 0.889 0.143
I 0.679 0.314 0.470
I 0.675 0.986 0.463
I 0.311 0.017 0.541
I 0.890 0.060 0.665
I 0.896 0.704 0.667
I 0.880 0.387 0.656
I 0.514 0.415 0.759
I 0.289 0.346 0.543
I 0.111 0.458 0.862
I 0.298 0.692 0.544
I 0.091 0.121 0.859
I 0.089 0.791 0.851
I 0.725 0.816 0.944
I 0.504 0.745 0.741
I 0.332 0.857 0.022
I 0.500 0.100 0.738
F 0.221 0.186 0.096
F 0.416 0.590 0.251
F 0.171 0.617 0.312
F 0.159 0.906 0.276
F 0.140 0.345 0.297
F 0.273 0.465 0.105
Lu has 6 I/F at 2.11–3.00 Å; Cr has 6 I at 2.70–2.75 Å.
Volume 33.86 Å³/atom. Energy +7.5 meV/atom.

S26, with 40 atoms in the cell that was calculated:
P1; a 9.056, b 11.739, c 13.774, α 72.8, β 78.1, γ 77.8
Lu 0.098 0.550 0.073
Lu 0.091 0.850 0.067
Lu 0.932 0.111 0.901
Lu 0.928 0.438 0.896
Cr 0.312 0.922 0.274
Cr 0.315 0.256 0.277
Cr 0.723 0.716 0.677
Cr 0.723 0.048 0.683
Cr 0.526 0.318 0.477
Cr 0.524 0.655 0.473
I 0.440 0.775 0.621
I 0.622 0.849 0.816
I 0.444 0.121 0.624
I 0.011 0.982 0.736
I 0.240 0.374 0.427
I 0.813 0.918 0.542
I 0.435 0.455 0.612
I 0.403 0.806 0.120
I 0.010 0.652 0.729
I 0.810 0.601 0.525
I 0.396 0.126 0.136
I 0.617 0.517 0.339
I 0.239 0.723 0.421
I 0.023 0.330 0.237
I 0.807 0.245 0.537
I 0.603 0.198 0.327
I 0.779 0.589 0.042
I 0.229 0.054 0.414
I 0.600 0.852 0.322
I 0.015 0.974 0.235
I 0.625 0.164 0.838
I 0.075 0.305 0.741
I 0.630 0.515 0.820
I 0.406 0.452 0.126
F 0.115 0.454 0.959
F 0.886 0.258 0.972
F 0.140 0.012 0.951
F 0.030 0.680 0.161
F 0.882 0.951 0.019
F 0.155 0.720 0.978
Lu has 6 I/F at 2.11–3.00 Å; Cr has 6 I at 2.70–2.76 Å.
Volume 33.78 Å³/atom. Energy +7.7 meV/atom.

S27, with 40 atoms in the cell that was calculated:
P1; a 10.666, b 11.786, c 11.921, α 70.6, β 75.0, γ 79.5
Lu 0.103 0.029 0.127
Lu 0.103 0.352 0.127
Lu 0.269 0.448 0.289
Lu 0.267 0.770 0.289
Cr 0.483 0.834 0.504
Cr 0.485 0.169 0.503
Cr 0.695 0.234 0.699
Cr 0.694 0.568 0.699
Cr 0.894 0.632 0.905
Cr 0.896 0.967 0.905
I 0.320 0.184 0.040
I 0.706 0.147 0.938
I 0.486 0.252 0.261
I 0.707 0.490 0.936
I 0.481 0.914 0.263
I 0.485 0.602 0.206
I 0.882 0.539 0.153
I 0.678 0.660 0.461
I 0.884 0.896 0.153
I 0.680 0.307 0.462
I 0.666 0.985 0.461
I 0.303 0.015 0.553
I 0.890 0.057 0.664
I 0.886 0.707 0.664
I 0.877 0.390 0.645
I 0.513 0.415 0.747
I 0.286 0.344 0.548
I 0.090 0.457 0.865
I 0.285 0.695 0.549
I 0.090 0.105 0.866
I 0.076 0.782 0.868
I 0.714 0.817 0.945
I 0.497 0.741 0.743
I 0.501 0.095 0.740
F 0.014 0.189 0.176
F 0.171 0.616 0.313
F 0.120 0.917 0.306
F 0.123 0.337 0.305
F 0.244 0.877 0.113
F 0.243 0.469 0.112
Lu has 6 I/F at 2.12–2.99 Å; Cr has 6 I at 2.70–2.77 Å.
Volume 33.94 Å³/atom. Energy +7.7 meV/atom.

S28, with 40 atoms in the cell that was calculated:
P1; a 10.362, b 11.733, c 12.379, α 80.6, β 76.0, γ 68.0
Lu 0.112 0.541 0.073
Lu 0.104 0.841 0.068
Lu 0.947 0.102 0.902
Lu 0.940 0.430 0.896
Cr 0.317 0.914 0.279
Cr 0.325 0.247 0.278
Cr 0.726 0.709 0.684
Cr 0.732 0.040 0.686
Cr 0.531 0.309 0.481
Cr 0.523 0.646 0.482
I 0.455 0.798 0.646
I 0.646 0.876 0.837
I 0.466 0.145 0.645
I 0.005 0.941 0.721
I 0.263 0.399 0.440
I 0.800 0.878 0.531
I 0.447 0.477 0.634
I 0.255 0.747 0.442
I 0.000 0.612 0.713
I 0.794 0.561 0.517
I 0.394 0.759 0.113
I 0.607 0.477 0.330
I 0.247 0.080 0.432
I 0.050 0.355 0.253
I 0.798 0.207 0.524
I 0.596 0.157 0.316
I 0.810 0.618 0.064
I 0.392 0.082 0.125
I 0.585 0.815 0.320
I 0.040 0.002 0.251
I 0.656 0.193 0.856
I 0.060 0.258 0.718
I 0.652 0.538 0.841
I 0.404 0.409 0.109
F 0.119 0.429 0.950
F 0.911 0.264 0.980
F 0.144 0.980 0.941
F 0.052 0.694 0.171
F 0.906 0.965 0.029
F 0.159 0.690 0.968
Lu has 6 I/F at 2.12–2.99 Å; Cr has 6 I at 2.70–2.77 Å.
Volume 33.73 Å³/atom. Energy +7.9 meV/atom.

S29, with 40 atoms in the cell that was calculated:
P1; a 10.360, b 11.737, c 12.386, α 81.4, β 76.6, γ 67.7
Lu 0.128 0.030 0.115
Lu 0.135 0.351 0.122
Lu 0.295 0.450 0.287
Lu 0.306 0.743 0.287
Cr 0.508 0.828 0.500
Cr 0.500 0.165 0.501
Cr 0.704 0.231 0.706
Cr 0.714 0.562 0.703
Cr 0.924 0.627 0.903
Cr 0.914 0.965 0.903
I 0.892 0.263 0.178
I 0.698 0.187 0.929
I 0.521 0.201 0.274
I 0.720 0.529 0.924
I 0.531 0.846 0.275
I 0.909 0.599 0.128
I 0.719 0.603 0.480
I 0.899 0.933 0.128
I 0.705 0.259 0.486
I 0.703 0.937 0.473
I 0.305 0.056 0.527
I 0.915 0.007 0.681
I 0.925 0.652 0.680
I 0.907 0.333 0.668
I 0.510 0.461 0.741
I 0.284 0.390 0.530
I 0.142 0.403 0.878
I 0.292 0.735 0.528
I 0.117 0.070 0.875
I 0.117 0.739 0.867
I 0.720 0.856 0.929
I 0.504 0.788 0.722
I 0.358 0.792 0.044
I 0.495 0.138 0.724
F 0.236 0.156 0.107
F 0.433 0.553 0.262
F 0.168 0.642 0.306
F 0.157 0.927 0.269
F 0.135 0.375 0.288
F 0.295 0.426 0.119
Lu has 6 I/F at 2.12–3.00 Å; Cr has 6 I at 2.70–2.76 Å.
Volume 33.81 Å³/atom. Energy +8.1 meV/atom.

S30, with 40 atoms in the cell that was calculated:
P-1; a 10.228, b 11.618, c 12.751, α 79.7, β 74.3, γ 67.7
Lu 2i 0.098 0.067 0.596
Lu 2i 0.083 0.373 0.585
Cr 2i 0.296 0.438 0.797
Cr 2i 0.304 0.772 0.803
Cr 2i 0.502 0.831 0.003
I 2i 0.196 0.877 0.432
I 2i 0.424 0.323 0.158
I 2i 0.618 0.391 0.350
I 2i 0.431 0.666 0.166
I 2i 0.983 0.469 0.234
I 2i 0.231 0.918 0.967
I 2i 0.781 0.399 0.050
I 2i 0.415 0.001 0.149
I 2i 0.227 0.270 0.957
I 2i 0.973 0.116 0.224
I 2i 0.376 0.287 0.631
I 2i 0.610 0.060 0.356
F 2i 0.850 0.783 0.509
F 2i 0.120 0.510 0.453
F 2i 0.021 0.225 0.686
Lu has 6 I/F at 2.13–3.01 Å; Cr has 6 I at 2.70–2.76 Å.
Volume 33.61 Å³/atom. Energy +8.3 meV/atom.

S31, with 40 atoms in the cell that was calculated:
P-1; a 10.379, b 11.829, c 12.181, α 83.9, β 75.9, γ 67.4
Lu 2i 0.685 0.717 0.182
Lu 2i 0.511 0.642 0.008
Cr 2i 0.696 0.066 0.194
Cr 2i 0.899 0.461 0.400
Cr 2i 0.899 0.129 0.402
I 2i 0.485 0.296 0.235
I 2i 0.906 0.151 0.179
I 2i 0.700 0.358 0.442
I 2i 0.924 0.479 0.168
I 2i 0.680 0.684 0.428
I 2i 0.104 0.556 0.375
I 2i 0.900 0.769 0.631
I 2i 0.898 0.836 0.146
I 2i 0.691 0.037 0.420
I 2i 0.111 0.904 0.372
I 2i 0.282 0.890 0.033
I 2i 0.484 0.974 0.223
F 2i 0.632 0.455 0.964
F 2i 0.521 0.650 0.180
F 2i 0.682 0.700 0.011
Lu has 6 I/F at 2.12–2.97 Å; Cr has 6 I at 2.69–2.76 Å.
Volume 33.48 Å³/atom. Energy +8.3 meV/atom.

The lowest state's formation energy from the elements is -1.478 eV per atom. It lies at +66.9 meV/atom against the lowest mixture of the competing phases that were tried. At 0 K in this potential, Lu2Cr3I12F3 is unstable against decomposition into CrI3, LuF3 and LuI3. In this potential, at 100, 200, 300, 450, 600, 750 and 900 K Lu2Cr3I12F3 is unstable, and would split into CrI3, LuF3 and LuI3.
